# Compression and biaxial strain: Sr3Sn2Mo7O28, polymorph F1

The nominal charges in Sr3Sn2Mo7O28 are Sr +2, Sn +4, Mo +6 and O -2.

## Compression and biaxial strain of Sr3Sn2Mo7O28, polymorph F1

The elastic constants hold for small strains. These calculations go further, to see how the crystal stiffens under pressure, which of its bonds give way, and what it would cost to hold it to a substrate. They also follow its gap.

This polymorph has several orderings, and the values are for one of them: F1-1, 40 atoms in P1, standing for 83% of the weight at 300 K.

### The set-up

The settings and the unstrained structure are those of the elastic constants: VASP with plane waves up to 600 eV and r²SCAN+rVV10, in a cell of 40 atoms with a 3×3×2 k-mesh. There is no spin polarisation or spin–orbit coupling. Normal stresses first have the finite basis's offset taken off, which the strained cells put at 0.362 GPa, with tension positive, times the unstrained volume over the cell's own. The unstrained cell keeps a stress of -0.037 -0.036 -0.031 -0.002 -0.003 -0.011 GPa, with tension positive and in the order xx, yy, zz, yz, xz, xy. All pressures, stresses and energies here are counted from the unstrained cell's. A gap is the least over the k-mesh and the two k-points at which an earlier k-mesh had its band edges, so an edge that moved elsewhere, or to another k-point that was equivalent before the strain, would be missed. The k-points are in the calculated cell's reciprocal vectors. A relaxation starts from a guess in the open learned potential PET-OMat, as far as that stays near the start, and DFT takes it to forces under 10 meV/Å, or 20 after eight points. One that doesn't get there may end by repeating its best geometry. For each point the listings have VASP's last cycle, its energy in eV and its stress, and then the largest force. The stress is in kbar, in the order xx, yy, zz, xy, yz, zx, and is positive in compression, so a tenth of the mean of the first three is a pressure in GPa. The unstrained cell's last point was:

```
DAV:  14    -0.548886915138E+03   -0.24120E-08   -0.65641E-08  2160   0.412E-03
   1 F= -.54888692E+03 E0= -.54888692E+03  d E =-.433884E-22
  in kB      -3.24938    -3.26071    -3.31348     0.11390     0.02353     0.02668
```

The levels, in eV, are:

```
on the mesh  k = 0.0000 0.0000 0.5000  highest filled 3.4179  lowest empty 6.2470
on the mesh  k = 0.3333 0.3333 0.5000  highest filled 3.2588  lowest empty 6.2278
at an edge   k = 0.0000 0.0000 0.3333  highest filled 3.4165  lowest empty 6.2509
at an edge   k = 0.3333 0.2500 0.3333  highest filled 3.3046  lowest empty 6.2182
```

The gap is 6.2182 − 3.4179 = 2.8003 eV.

### Under pressure

At each pressure the cell and the atoms relax to the least enthalpy, E + PV. The cell keeps its atoms and whatever symmetry it has, so a transition that needs a larger or less symmetric one would not show. Space groups are those found within 0.01 Å.

At a target of 1.50 GPa the points were:

```
point 1
DAV:  10    -0.548854420477E+03    0.29933E-06   -0.48849E-06  3432   0.217E-02
   1 F= -.54885442E+03 E0= -.54885442E+03  d E =-.564417E-11
  in kB      11.60023    11.56793    11.18077     0.09110     0.01027     0.16704
  largest force 29.6 meV/Å
point 2
DAV:   8    -0.548852455347E+03   -0.17332E-05   -0.46089E-06  3384   0.232E-02
   1 F= -.54885246E+03 E0= -.54885246E+03  d E =-.120310E-33
  in kB      11.70711    11.67020    11.66205     0.15041     0.07885     0.01914
  largest force 13.2 meV/Å
point 3
DAV:   7    -0.548851661042E+03   -0.16975E-05   -0.17622E-05  5072   0.282E-02
   1 F= -.54885166E+03 E0= -.54885166E+03  d E =-.720292E-14
  in kB      11.76021    11.73335    11.75565     0.09186     0.01062    -0.03227
  largest force 10.8 meV/Å
point 4
DAV:   7    -0.548852391657E+03   -0.49496E-06   -0.92154E-06  4024   0.232E-02
   1 F= -.54885239E+03 E0= -.54885239E+03  d E =-.928332E-65
  in kB      11.68021    11.69387    11.61331     0.12053    -0.00597     0.00099
  largest force 4.9 meV/Å
point 5
DAV:   7    -0.548852137817E+03   -0.10980E-06   -0.35845E-06  3482   0.159E-02
   1 F= -.54885214E+03 E0= -.54885214E+03  d E =-.805800E-60
  in kB      11.78095    11.74496    11.64972     0.05115    -0.01772    -0.01146
  largest force 11.6 meV/Å
point 6
DAV:   6    -0.548852272456E+03    0.83880E-06   -0.85454E-06  3904   0.192E-02
   1 F= -.54885227E+03 E0= -.54885227E+03  d E =-.536433E-57
  in kB      11.69043    11.68821    11.65098     0.10930    -0.01747     0.00402
  largest force 1.7 meV/Å
```

The last point's cell, positions and forces are:

```
  volume of cell :      506.80
      direct lattice vectors                 reciprocal lattice vectors
     7.388554437 -0.002816650 -0.000364657     0.135354190  0.024297999  0.009223471
    -1.307855199  7.286498272 -0.002564095     0.000054846  0.137267924  0.050998076
    -0.013650908 -3.498090916  9.415579271     0.000005257  0.000038322  0.106221200

 POSITION                                       TOTAL-FORCE (eV/Angst)
 -----------------------------------------------------------------------------------
      2.57712      6.14641      1.77067        -0.000270      0.000526     -0.000459
      3.23974      3.35294      3.56680         0.000617     -0.000196      0.000163
      5.31317     -1.35325      4.16894        -0.000653      0.000070      0.000033
      4.40715      3.90691      1.42006         0.000027     -0.000552      0.000415
      2.76346      0.23092      3.99088         0.000269      0.000549     -0.000263
      1.72099      1.24379      6.18612         0.000296      0.001289     -0.000112
      7.28605     -3.06320      8.93684        -0.000590     -0.000006     -0.000298
      0.89134     -1.27793      5.51766         0.000467     -0.000316     -0.000288
      2.37424      0.76376      8.65386        -0.000238     -0.000617     -0.000792
      4.80553     -1.89634      9.29703         0.000061      0.000075     -0.000476
      2.09463      4.53157      5.55972        -0.000038     -0.000355      0.000653
      0.69692      5.06318      3.29291         0.000444      0.000717      0.000232
      4.08841     -0.11022      6.66298        -0.000924      0.000090     -0.000470
      2.56296      3.25187      7.84855         0.000481      0.000286      0.000577
      2.50106      1.22633      1.37458        -0.000919      0.000436      0.000110
      0.55068      0.02801      3.06394        -0.000054     -0.000375      0.000505
      0.82578      2.50890      4.04662        -0.000635      0.000539     -0.000416
     -0.45158      2.80519      1.30483         0.000468      0.000415     -0.000123
      5.83750      3.87921      4.06648         0.000410      0.000479     -0.000157
      4.54135      4.80928      6.59134         0.000253      0.000513     -0.000109
      4.88531      1.83481      8.49350         0.000272     -0.001159     -0.000559
      4.17976      2.29542      5.73486         0.000614     -0.000151     -0.000371
     -0.33570     -0.50001      7.92847         0.000829     -0.000114     -0.000153
      0.04762      5.92028      0.93160        -0.000091      0.000385      0.000479
      6.56051      0.85257      5.35431        -0.000077     -0.000345     -0.000097
      5.16248      1.21806      2.81257         0.000685     -0.000005      0.000565
     -0.37620      3.70235      6.37348        -0.000566      0.000340     -0.000020
      2.09327     -1.79812      7.98451        -0.000059     -0.001161     -0.000098
     -0.02883      1.89028      7.95269         0.000074      0.000405     -0.000017
      1.82742      3.61046      1.54750         0.000091      0.000139      0.000793
      4.99471      6.31968      1.51171         0.000590     -0.000558      0.000480
      0.48292      4.06433      4.73373        -0.000087      0.000700      0.000103
      0.85311      0.39637      4.87248         0.000033      0.000469     -0.000602
      3.41443      1.67251      7.57528        -0.001543     -0.000298     -0.000667
      5.27737      2.40162      1.42158        -0.000058     -0.000740      0.000676
      2.33754     -0.35910      2.05738         0.000777     -0.000058      0.000977
      4.21470      4.17899      4.70889         0.000116     -0.000619     -0.000170
      0.33450     -2.06466      7.59929        -0.000828     -0.000533      0.000100
      4.01476     -2.01140      7.41084        -0.000384     -0.000102     -0.000662
      4.61198      0.52837      4.74415         0.000139     -0.000163      0.000517
 -----------------------------------------------------------------------------------
    total drift:                                0.000122     -0.002855     -0.000015
```

The levels, in eV, are:

```
on the mesh  k = 0.0000 0.0000 0.5000  highest filled 3.5512  lowest empty 6.3879
on the mesh  k = 0.3333 0.3333 0.5000  highest filled 3.3849  lowest empty 6.3626
at an edge   k = 0.0000 0.0000 0.3333  highest filled 3.5492  lowest empty 6.3902
at an edge   k = 0.3333 0.2500 0.3333  highest filled 3.4323  lowest empty 6.3521
```

The gap is 6.3521 − 3.5512 = 2.8009 eV.

At a target of 5.00 GPa the points were:

```
point 1
DAV:  11    -0.548568846244E+03   -0.13590E-06   -0.26111E-06  3120   0.168E-02
   1 F= -.54856885E+03 E0= -.54856885E+03  d E =-.580049E-14
  in kB      46.90754    46.45750    45.60896    -0.01657    -0.13743     0.26793
  largest force 98.3 meV/Å
point 2
DAV:   9    -0.548555381745E+03    0.36851E-06   -0.34327E-06  3168   0.236E-02
   1 F= -.54855538E+03 E0= -.54855538E+03  d E =-.342327E-36
  in kB      46.58422    46.43997    46.61014     0.07651     0.18359     0.07775
  largest force 24.7 meV/Å
point 3
DAV:   7    -0.548553360636E+03   -0.80556E-06   -0.37969E-06  3376   0.202E-02
   1 F= -.54855336E+03 E0= -.54855336E+03  d E =-.171125E-23
  in kB      46.61326    46.58347    46.61995     0.06423     0.04661     0.00568
  largest force 11.0 meV/Å
point 4
DAV:   8    -0.548553563161E+03   -0.23926E-06   -0.24237E-06  3120   0.155E-02
   1 F= -.54855356E+03 E0= -.54855356E+03  d E =-.935191E-19
  in kB      46.62663    46.71152    46.58237     0.17400    -0.06789    -0.01509
  largest force 10.4 meV/Å
point 5
DAV:   7    -0.548555251679E+03   -0.12504E-05   -0.11920E-05  4192   0.229E-02
   1 F= -.54855525E+03 E0= -.54855525E+03  d E =-.263533E-16
  in kB      46.61707    46.62301    46.54139     0.10985     0.02090     0.02314
  largest force 7.5 meV/Å
```

The last point's cell, positions and forces are:

```
  volume of cell :      492.10
      direct lattice vectors                 reciprocal lattice vectors
     7.327561455 -0.002720580 -0.004286427     0.136485699  0.024563205  0.009453094
    -1.296991305  7.213476295 -0.017489533     0.000081863  0.138769889  0.051866905
    -0.018595261 -3.483250277  9.319464517     0.000062929  0.000271723  0.107403987

 POSITION                                       TOTAL-FORCE (eV/Angst)
 -----------------------------------------------------------------------------------
      2.56368      6.07127      1.71055         0.000601     -0.000631      0.000205
      3.20837      3.26499      3.49913         0.001291     -0.000666     -0.004326
      5.27523     -1.35966      4.10718         0.002860     -0.000671      0.002044
      4.36095      3.89116      1.37359        -0.000451      0.000531     -0.004087
      2.73824      0.22439      3.93791         0.000367      0.000089      0.000145
      1.72040      1.23780      6.11628         0.001024     -0.003661      0.001364
      7.23370     -3.04902      8.86925         0.001425      0.001051      0.000907
      0.87334     -1.28209      5.45952        -0.005575     -0.000570     -0.002486
      2.34762      0.72553      8.56392         0.000884      0.000272      0.001500
      4.77898     -1.92117      9.21760        -0.001156     -0.000754      0.001234
      2.08574      4.46393      5.48568         0.000087      0.001266     -0.001700
      0.69749      5.01605      3.23731        -0.000029      0.000526      0.000397
      4.05539     -0.12044      6.59469         0.003102      0.000767      0.001622
      2.50422      3.20972      7.78995        -0.002868     -0.001337     -0.000272
      2.48497      1.21779      1.32292         0.002367      0.000534      0.000012
      0.53052      0.02738      3.01556         0.000373      0.001675     -0.000036
      0.82247      2.45859      3.96318         0.003702      0.000525      0.000506
     -0.43954      2.77554      1.30249        -0.000004      0.001124      0.000737
      5.79261      3.80162      3.95822         0.000711     -0.002095     -0.000744
      4.50565      4.74919      6.51149         0.001000     -0.002548      0.001594
      4.85465      1.81221      8.40545        -0.000014      0.003000     -0.001372
      4.15236      2.27563      5.67236        -0.002152      0.001925     -0.002598
     -0.37491     -0.49345      7.87386        -0.002094      0.000710      0.000330
      0.03935      5.82529      0.90329        -0.000115     -0.000120      0.000248
      6.50313      0.85278      5.32755        -0.000184      0.004518     -0.000736
      5.12966      1.18254      2.79481        -0.000163     -0.002568      0.000191
     -0.38931      3.64301      6.29028         0.001887      0.000126      0.000019
      2.06410     -1.76899      7.90757        -0.000561      0.003394     -0.003112
     -0.02469      1.86638      7.86039        -0.000977     -0.000551     -0.000783
      1.80662      3.57047      1.50833        -0.001421     -0.001859      0.000916
      4.94722      6.27280      1.46598         0.001016     -0.001106      0.002168
      0.47174      4.00702      4.66390         0.001785      0.002346      0.000820
      0.84112      0.39236      4.81156        -0.003388     -0.000432     -0.001699
      3.38063      1.64749      7.50015        -0.005054      0.001185      0.001548
      5.23074      2.38940      1.42495        -0.004996     -0.004473      0.003386
      2.32023     -0.36134      2.01693         0.003049     -0.001338      0.001147
      4.18035      4.10084      4.63357         0.004833     -0.002694      0.002010
      0.30986     -2.04679      7.53103        -0.002805      0.002096     -0.001449
      3.97531     -2.00384      7.34794         0.001001      0.000339      0.000933
      4.58001      0.50401      4.69119         0.000638      0.000074     -0.000581
 -----------------------------------------------------------------------------------
    total drift:                               -0.001192     -0.007384     -0.002780
```

The levels, in eV, are:

```
on the mesh  k = 0.0000 0.0000 0.5000  highest filled 3.8338  lowest empty 6.6776
on the mesh  k = 0.3333 0.3333 0.5000  highest filled 3.6527  lowest empty 6.6511
at an edge   k = 0.0000 0.0000 0.3333  highest filled 3.8303  lowest empty 6.6776
at an edge   k = 0.3333 0.2500 0.3333  highest filled 3.7042  lowest empty 6.6382
```

The gap is 6.6382 − 3.8338 = 2.8044 eV.

At a target of 10.00 GPa the points were:

```
point 1
DAV:  10    -0.547734390715E+03    0.13817E-05   -0.24643E-06  3136   0.199E-02
   1 F= -.54773439E+03 E0= -.54773439E+03  d E =-.159161E-20
  in kB      97.51788    97.02148    95.13819    -0.11670    -0.55974    -0.03614
  largest force 233.3 meV/Å
point 2
DAV:  10    -0.547727059292E+03    0.24774E-06   -0.43242E-06  3416   0.211E-02
   1 F= -.54772706E+03 E0= -.54772706E+03  d E =-.130114E-47
  in kB      95.84149    95.58580    95.93452     0.51360     0.61588     0.20425
  largest force 79.4 meV/Å
point 3
DAV:   8    -0.547709500690E+03   -0.18413E-05   -0.42099E-06  3448   0.216E-02
   1 F= -.54770950E+03 E0= -.54770950E+03  d E =-.696132E-20
  in kB      96.48126    96.54381    96.46309     0.16926    -0.06531    -0.04644
  largest force 25.1 meV/Å
point 4
DAV:   8    -0.547713821395E+03    0.85336E-07   -0.45408E-06  3528   0.201E-02
   1 F= -.54771382E+03 E0= -.54771382E+03  d E =-.367188E-62
  in kB      96.53272    96.55732    96.51918     0.10503     0.04593     0.04477
  largest force 16.3 meV/Å
point 5
DAV:   8    -0.547713788142E+03   -0.29679E-07   -0.23708E-06  3104   0.194E-02
   1 F= -.54771379E+03 E0= -.54771379E+03  d E =-.424054E-13
  in kB      96.50930    96.48413    96.42134     0.12382     0.00727     0.03444
  largest force 16.8 meV/Å
point 6
DAV:   7    -0.547717429141E+03    0.58853E-06   -0.39241E-06  3288   0.164E-02
   1 F= -.54771743E+03 E0= -.54771743E+03  d E =-.273974E-51
  in kB      96.45199    96.36687    96.36972     0.11432     0.12906     0.10008
  largest force 25.8 meV/Å
point 7
DAV:   6    -0.547714732169E+03   -0.48063E-06   -0.98054E-06  4360   0.197E-02
   1 F= -.54771473E+03 E0= -.54771473E+03  d E =-.175782E-49
  in kB      96.47223    96.45591    96.40112     0.08301     0.04796     0.04259
  largest force 8.7 meV/Å
```

The last point's cell, positions and forces are:

```
  volume of cell :      474.08
      direct lattice vectors                 reciprocal lattice vectors
     7.249975221  0.003592763 -0.020458979     0.137947740  0.024817380  0.010110841
    -1.277093855  7.128230108 -0.072376031     0.000082003  0.140848157  0.053793346
    -0.042232610 -3.517592310  9.210244207     0.000307072  0.001161942  0.109019933

 POSITION                                       TOTAL-FORCE (eV/Angst)
 -----------------------------------------------------------------------------------
      2.52799      5.95881      1.59096         0.002006     -0.001352      0.001111
      3.17722      3.13078      3.36648        -0.001018      0.000896     -0.000697
      5.22004     -1.39928      4.02015         0.001513      0.001054      0.001086
      4.33657      3.90392      1.28118        -0.000602     -0.004356     -0.001561
      2.68881      0.18353      3.86301         0.000301     -0.000142      0.000265
      1.70860      1.20535      6.01508         0.000517     -0.001273      0.000217
     -0.06675     -3.06741      8.78778         0.001583     -0.000319      0.001640
      0.83950     -1.31950      5.39130        -0.001356      0.000102     -0.000928
      2.30987      0.67516      8.43404        -0.000558     -0.000676      0.001100
      4.72318     -1.98529      9.15077        -0.000090     -0.003482     -0.003022
      2.08084      4.35522      5.36469         0.000165      0.001345      0.000046
      0.70111      4.92141      3.13878        -0.001102      0.001136     -0.000375
      4.00295     -0.16023      6.49642         0.001261     -0.000012      0.000845
      2.42689      3.14737      7.69110        -0.003198     -0.000668     -0.001090
      2.41318      1.16351      1.23791         0.003084      0.001027     -0.000201
      0.48126     -0.01739      2.96000         0.001263      0.001666     -0.001010
      0.82181      2.36218      3.84773         0.001068      0.000457      0.000150
     -0.40703      2.68347      1.32008        -0.001317     -0.000414     -0.000571
      5.73290      3.66949      3.77739         0.000754     -0.000679     -0.000111
      4.45934      4.66125      6.37109         0.000014     -0.000788      0.000507
      4.81446      1.76783      8.24455         0.000183      0.002016      0.001565
      4.10398      2.22740      5.56113        -0.000394     -0.000147     -0.000427
     -0.43250     -0.51592      7.83106        -0.001405      0.000436     -0.000186
     -0.00188      5.66496      0.84953         0.001586      0.000632     -0.000086
      6.41852      0.82664      5.28131        -0.000145      0.001196     -0.000619
      5.06619      1.11958      2.76146        -0.000884     -0.000214     -0.000598
     -0.40637      3.54898      6.15753        -0.000098      0.000282      0.000948
      2.02813     -1.74036      7.81218        -0.000181      0.001430     -0.000515
     -0.02816      1.81391      7.72302        -0.000876     -0.000310      0.000263
      1.79130      3.50091      1.41063        -0.000352     -0.001743     -0.001240
      4.85957      6.25914      1.33130         0.000195      0.000971     -0.001571
      0.46697      3.90718      4.55136         0.000629     -0.002218     -0.000323
      0.81070      0.35159      4.73096         0.000315     -0.001250     -0.000787
      3.32653      1.60399      7.37540        -0.000722      0.000853     -0.001756
      5.17825      2.39594      1.45255         0.000823      0.006444      0.005756
      2.26970     -0.39915      1.96287        -0.002562     -0.000512      0.001011
      4.13804      3.98410      4.49951         0.000839     -0.000634      0.001471
      0.28222     -2.04640      7.45062         0.000211     -0.000365     -0.000910
      3.93012     -2.01193      7.28225        -0.001390     -0.000829     -0.000147
      4.52479      0.44143      4.61149        -0.000059      0.000439      0.000753
 -----------------------------------------------------------------------------------
    total drift:                               -0.008057     -0.003069      0.002371
```

The levels, in eV, are:

```
on the mesh  k = 0.0000 0.0000 0.5000  highest filled 4.2061  lowest empty 7.0464
on the mesh  k = 0.3333 0.3333 0.5000  highest filled 4.0069  lowest empty 7.0276
at an edge   k = 0.0000 0.0000 0.3333  highest filled 4.2016  lowest empty 7.0445
at an edge   k = 0.3333 0.2500 0.3333  highest filled 4.0585  lowest empty 7.0128
```

The gap is 7.0128 − 4.2061 = 2.8067 eV.

Together, the points are:

| pressure (GPa) | volume (Å³/atom) | energy (meV/atom) | a, b, c (Å) | space group | gap (eV) | Mo–O (Å) | Sn–O (Å) | Sr–O (Å) |
| --- | --- | --- | --- | --- | --- | --- | --- | --- |
| 0.000 | 12.850 | 0.00 | 7.4180, 7.4394, 10.0927 | P1 | 2.800 | 1.9403 | 2.0723 | 2.5993 |
| 1.500 | 12.670 | 0.87 | 7.3886, 7.4029, 10.0444 | P1 | 2.801 | 1.9357 | 2.0658 | 2.5831 |
| 5.003 | 12.303 | 8.29 | 7.3276, 7.3292, 9.9492 | P1 | 2.804 | 1.9265 | 2.0524 | 2.5500 |
| 10.002 | 11.852 | 29.30 | 7.2500, 7.2421, 9.8592 | P1 | 2.807 | 1.9158 | 2.0375 | 2.5109 |

By 10.00 GPa the crystal's lengths have changed by -2.66% on average, and its mean bond lengths by -1.26% for Mo–O, -1.68% for Sn–O and -3.40% for Sr–O. The columns of bonds follow the same pairs of atoms at every pressure, those that at rest are within 1.2 times an atom's nearest distance and under 1 Å longer than the sum of the covalent radii, or else under 1.1 times that sum, counting only a cation's distances to anions.

The Birch–Murnaghan equation of third order is P = (3K/2)(x⁷ − x⁵)[1 + (3/4)(K′ − 4)(x² − 1)], with x = (V₀/V)^(1/3). With V₀ held at 12.850 Å³/atom, a fit to 4 points gives K = 104.9 ± 1.0 GPa and K′ = 4.09 ± 0.25, where the error bars are the standard errors of the fit. It returns the pressures 0.000 1.522 4.991 10.005 GPa, and misses none by more than 0.022. A single crystal under pressure has the same stress everywhere, so K should equal Reuss's bound from the elastic tensor, which is 102.1 GPa.

The parabola through the three points nearest to zero pressure gives the gap a slope of +0.2 ± 0.8 meV/GPa. Against the logarithm of the volume the slope, which is the gap's deformation potential, is -0.02 ± 0.09 eV. The error bar is the largest change as further points join the fit.

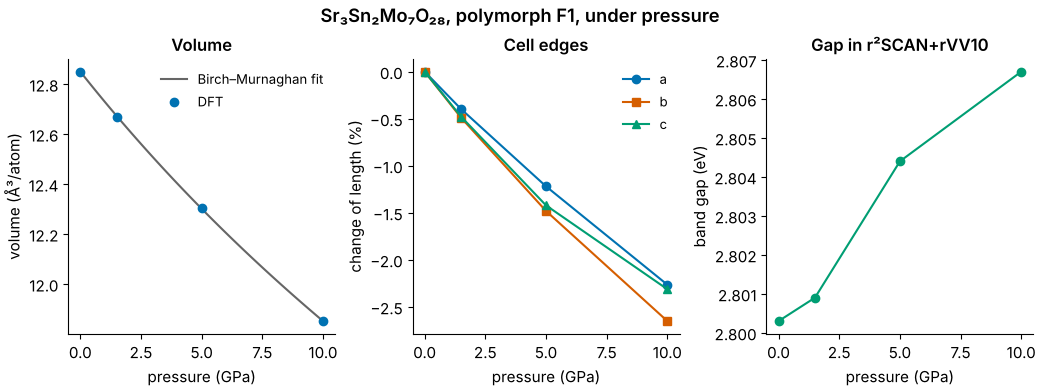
The volume of polymorph F1 against pressure (left), and the change in its cell's edges (middle) and its gap in DFT (right). That is the conventional P1 cell of these runs, whose a, b and c at rest are 7.42, 7.44 and 10.09 Å. At 10.00 GPa the volume is 7.8% smaller than at rest.

### As a strained film

The (0 0 1) planes are the lattice's most widely spaced, with the normal (0.00, 0.00, 1.00), and are the one orientation tried for a film. That plane is stretched or squeezed equally in all directions, as a substrate would hold it, with a positive misfit for a stretch, while the atoms, the thickness and the tilt of the cell's third axis relax. The cell is bulk crystal, with no surface or interface.

At a misfit of -2.0% the points were:

```
point 1
DAV:  10    -0.548618090073E+03    0.78413E-06   -0.42025E-06  3408   0.223E-02
   1 F= -.54861809E+03 E0= -.54861809E+03  d E =-.190884E-33
  in kB      43.90119    37.16096    -4.94097     0.45408     0.22475     0.39792
  largest force 107.1 meV/Å
point 2
DAV:   9    -0.548623500709E+03    0.10930E-05   -0.58348E-06  3440   0.259E-02
   1 F= -.54862350E+03 E0= -.54862350E+03  d E =-.399866E-42
  in kB      42.79479    35.86068    -3.08234     0.08487     0.08425     0.00698
  largest force 34.4 meV/Å
point 3
DAV:   8    -0.548623715550E+03   -0.19782E-06   -0.33298E-06  3232   0.190E-02
   1 F= -.54862372E+03 E0= -.54862372E+03  d E =-.986396E-18
  in kB      42.46640    35.50516    -3.12932     0.32311     0.03979    -0.01065
  largest force 11.1 meV/Å
point 4
DAV:   8    -0.548623870457E+03    0.57480E-09   -0.37708E-06  3256   0.185E-02
   1 F= -.54862387E+03 E0= -.54862387E+03  d E =-.277505E-14
  in kB      42.47655    35.23491    -3.41008     0.12432     0.07960     0.06498
  largest force 17.2 meV/Å
point 5
DAV:   7    -0.548623770090E+03   -0.97770E-06   -0.81178E-06  3904   0.231E-02
   1 F= -.54862377E+03 E0= -.54862377E+03  d E =-.156442E-11
  in kB      42.51187    35.51621    -3.44705     0.15939    -0.01229     0.01139
  largest force 12.4 meV/Å
point 6
DAV:   7    -0.548623860465E+03   -0.15329E-06   -0.30684E-06  3200   0.172E-02
   1 F= -.54862386E+03 E0= -.54862386E+03  d E =-.130206E-10
  in kB      42.49869    35.27916    -3.37887     0.12030     0.09636     0.05407
  largest force 7.2 meV/Å
```

The last point's cell, positions and forces are:

```
  volume of cell :      502.41
      direct lattice vectors                 reciprocal lattice vectors
     7.269680048 -0.002202781  0.024981602     0.137536286  0.024603971  0.008382237
    -1.286256606  7.176241482  0.040910451    -0.000126031  0.139047146  0.048935959
     0.019339105 -3.381980449  9.609644469    -0.000357008 -0.000655917  0.103832000

 POSITION                                       TOTAL-FORCE (eV/Angst)
 -----------------------------------------------------------------------------------
      2.54849      6.09687      1.93457        -0.000899     -0.001909     -0.000773
      3.21544      3.33850      3.66332        -0.000483      0.000221     -0.001620
      5.23249     -1.28054      4.29527         0.000765      0.000965     -0.000197
      4.30908      3.87768      1.47883         0.002351     -0.001374     -0.000479
      2.72622      0.31831      4.09485        -0.000575     -0.002024      0.000013
      1.70874      1.25550      6.35365        -0.000673      0.000526     -0.001158
      7.17095     -2.99937      9.10414         0.003327      0.000792     -0.000449
      0.90850     -1.22990      5.64860         0.000118     -0.000793      0.000484
      2.37277      0.74422      8.87412        -0.001938      0.003642     -0.000620
      4.71910     -1.81171      9.48737         0.001126     -0.002488      0.001200
      2.11112      4.47559      5.73860        -0.000595      0.001361     -0.000682
      0.72970      5.03989      3.46386         0.000313     -0.001767     -0.000910
      4.04419     -0.06855      6.79527        -0.000841      0.001537     -0.000195
      2.55689      3.20955      8.05434        -0.002228      0.002075     -0.001113
      2.46811      1.27484      1.45612        -0.000188     -0.003410     -0.000165
      0.53444      0.03557      3.17059        -0.001043     -0.001911      0.000294
      0.85043      2.49032      4.15672        -0.001062      0.000024      0.000398
     -0.45565      2.75931      1.26682        -0.000777     -0.005134      0.004150
      5.78185      3.86107      4.24099         0.000850     -0.000716     -0.000096
      4.52114      4.78968      6.77322         0.000706      0.000426     -0.000257
      4.87406      1.79476      8.69553        -0.003209      0.003972     -0.001262
      4.11988      2.32538      5.89241        -0.000859      0.000892     -0.000294
     -0.32070     -0.42546      8.07698         0.000117     -0.001310      0.001555
      0.06410      5.84155      1.04276         0.000161     -0.002343      0.000613
      6.45990      0.90391      5.48161        -0.000891      0.000511      0.001338
      5.08871      1.24269      2.87067        -0.001606     -0.001268      0.000489
     -0.33578      3.64899      6.53881         0.001719      0.001880     -0.000917
      2.08049     -1.75883      8.11995        -0.000041      0.003720      0.000701
      0.06881      1.94517      8.21766        -0.000807     -0.000390     -0.000101
      1.76632      3.62469      1.66018         0.001422      0.000430     -0.000688
      4.92769      6.25572      1.60111        -0.000371      0.000259     -0.000431
      0.49314      4.02454      4.89434        -0.000003     -0.000376      0.000157
      0.87031      0.44142      5.00408         0.000332      0.001353      0.000761
      3.41337      1.62385      7.77355        -0.001053     -0.000008     -0.000813
      5.15310      2.35942      1.42846         0.006698      0.002340      0.001371
      2.27845     -0.30418      2.15460        -0.001207     -0.000865     -0.001852
      4.14172      4.13734      4.85835        -0.000658      0.001640     -0.000012
      0.31804     -1.99764      7.73166         0.001234     -0.001433      0.000457
      3.99062     -1.96481      7.56641         0.001861      0.001062      0.000748
      4.55505      0.58948      4.85210        -0.001092     -0.000106      0.000356
 -----------------------------------------------------------------------------------
    total drift:                               -0.001473      0.006871      0.005269
```

The levels, in eV, are:

```
on the mesh  k = 0.0000 0.0000 0.5000  highest filled 3.6757  lowest empty 6.4645
at an edge   k = 0.0000 0.0000 0.3333  highest filled 3.6734  lowest empty 6.4663
at an edge   k = 0.3333 0.2500 0.3333  highest filled 3.5333  lowest empty 6.4514
```

The gap is 6.4514 − 3.6757 = 2.7757 eV.

At a misfit of +2.0% the points were:

```
point 1
DAV:  10    -0.548668584860E+03   -0.43218E-06   -0.38834E-06  3280   0.210E-02
   1 F= -.54866858E+03 E0= -.54866858E+03  d E =-.605721E-17
  in kB     -38.58809   -34.12505    -1.98283    -1.13253    -0.20948    -0.30849
  largest force 143.4 meV/Å
point 2
DAV:  10    -0.548676262009E+03   -0.38473E-06   -0.53697E-06  3512   0.207E-02
   1 F= -.54867626E+03 E0= -.54867626E+03  d E =-.515229E-34
  in kB     -36.75117   -32.69030    -3.39817    -1.51532     0.13953     0.14318
  largest force 39.1 meV/Å
point 3
DAV:   8    -0.548676563157E+03   -0.51543E-06   -0.21039E-06  3088   0.160E-02
   1 F= -.54867656E+03 E0= -.54867656E+03  d E =-.227072E-19
  in kB     -36.51520   -31.76721    -3.29002    -1.57600    -0.02300    -0.03270
  largest force 15.3 meV/Å
point 4
DAV:   7    -0.548676606946E+03   -0.30452E-06   -0.80786E-06  4056   0.213E-02
   1 F= -.54867661E+03 E0= -.54867661E+03  d E =-.228895E-13
  in kB     -36.55453   -31.88243    -3.23181    -1.61135     0.01854     0.00386
  largest force 10.4 meV/Å
point 5
DAV:   7    -0.548676617673E+03   -0.90029E-07   -0.20577E-06  2920   0.156E-02
   1 F= -.54867662E+03 E0= -.54867662E+03  d E =-.294826E-63
  in kB     -36.59185   -31.90176    -3.24239    -1.58128     0.01180     0.01498
  largest force 6.3 meV/Å
point 6
DAV:   7    -0.548676589980E+03   -0.78213E-06   -0.94562E-06  4240   0.227E-02
   1 F= -.54867659E+03 E0= -.54867659E+03  d E =-.424146E-62
  in kB     -36.57404   -31.95151    -3.18160    -1.65292     0.09192     0.10018
  largest force 13.9 meV/Å
point 7
DAV:   7    -0.548676621284E+03   -0.20094E-06   -0.25309E-06  3176   0.158E-02
   1 F= -.54867662E+03 E0= -.54867662E+03  d E =-.675170E-61
  in kB     -36.58613   -31.90581    -3.23456    -1.61267     0.01534     0.02193
  largest force 4.5 meV/Å
```

The last point's cell, positions and forces are:

```
  volume of cell :      526.05
      direct lattice vectors                 reciprocal lattice vectors
     7.566385593 -0.002320071 -0.009897146     0.132183276  0.023718521  0.009559271
    -1.338781488  7.469109233 -0.020053832     0.000109020  0.134043724  0.051923374
    -0.026204803 -3.609919828  9.319308761     0.000140614  0.000313632  0.107425980

 POSITION                                       TOTAL-FORCE (eV/Angst)
 -----------------------------------------------------------------------------------
      2.62355      6.27914      1.69529        -0.000143      0.001120     -0.000578
      3.30064      3.46497      3.56848         0.000194      0.000109      0.001356
      5.44928     -1.39927      4.08855        -0.000303     -0.001946     -0.000373
      4.54995      3.95897      1.41970         0.000928      0.000165      0.001544
      2.83663      0.15257      3.95039         0.000003     -0.000030     -0.000132
      1.73288      1.24860      6.09744        -0.000121      0.000384     -0.000254
      7.45444     -3.11796      8.84944        -0.001551      0.000683     -0.001179
      0.90110     -1.31936      5.45260         0.000425      0.000106     -0.000316
      2.42808      0.82134      8.53691         0.000814     -0.000756     -0.001132
      4.93000     -1.93753      9.19350        -0.000282      0.001512     -0.000480
      2.07764      4.68310      5.47734         0.000375     -0.000720      0.000215
      0.67102      5.14782      3.19474         0.000428      0.000151      0.000208
      4.18363     -0.14794      6.60946        -0.000869     -0.000941     -0.000494
      2.64012      3.34262      7.72192         0.000793     -0.000771      0.001349
      2.57906      1.20120      1.36446         0.000306     -0.000075      0.000781
      0.59853      0.03589      3.01019         0.000484      0.000092      0.000172
      0.81293      2.60269      4.02955        -0.000868     -0.000018     -0.000582
     -0.46451      2.88200      1.31749        -0.000696      0.000928     -0.000931
      5.94616      3.98405      4.01434        -0.000360      0.000543     -0.000019
      4.58884      4.89135      6.49087        -0.000430     -0.000433     -0.001131
      4.94333      1.90663      8.39799        -0.000191     -0.002022     -0.000590
      4.27286      2.26570      5.66384         0.000122     -0.000484      0.000422
     -0.30016     -0.56697      7.81954        -0.000495     -0.000331     -0.000920
      0.04910      6.11518      0.86142         0.000228      0.000775     -0.000685
      6.72741      0.80583      5.26345         0.000189     -0.000927     -0.000068
      5.28184      1.24269      2.78090         0.000727      0.000243      0.000358
     -0.40084      3.82459      6.31161        -0.000851     -0.000217      0.000319
      2.14971     -1.85457      7.94818        -0.000663     -0.001562      0.000393
     -0.12522      1.87176      7.80261         0.000900     -0.000964      0.000764
      1.90699      3.63436      1.50134         0.000393      0.001393      0.000511
      5.11431      6.44785      1.49242         0.000544      0.000633     -0.000405
      0.48715      4.17999      4.66085        -0.001612      0.000766     -0.000575
      0.85820      0.36144      4.81547         0.000479     -0.000873      0.000520
      3.46844      1.75515      7.46894         0.002141     -0.001516     -0.000301
      5.44090      2.46183      1.41629         0.000990      0.002423      0.000146
      2.41883     -0.39975      2.01034         0.001788      0.002049      0.000021
      4.33157      4.32961      4.63869        -0.001917      0.003939     -0.000850
      0.39975     -2.13252      7.54155        -0.001180     -0.001954      0.001836
      4.08581     -2.06097      7.33261        -0.000782     -0.000921      0.000685
      4.70458      0.49710      4.69691         0.000065     -0.000556      0.000396
 -----------------------------------------------------------------------------------
    total drift:                               -0.007896     -0.002710     -0.001009
```

The levels, in eV, are:

```
on the mesh  k = 0.0000 0.0000 0.5000  highest filled 3.1563  lowest empty 6.0137
on the mesh  k = 0.3333 0.3333 0.5000  highest filled 3.0322  lowest empty 6.0062
at an edge   k = 0.0000 0.0000 0.3333  highest filled 3.1549  lowest empty 6.0256
at an edge   k = 0.3333 0.2500 0.3333  highest filled 3.0780  lowest empty 6.0019
```

The gap is 6.0019 − 3.1563 = 2.8456 eV.

The stress that the unstrained cell keeps does work on any strain, which would favour one sign. So the strain energy is the energy less V₀ σ₀:ε, where ε is the whole strain of the relaxed cell. Together, the points are:

| misfit (%) | energy (meV/atom) | strain energy (meV/atom) | from the elastic tensor (meV/atom) | mean tension in the plane (GPa) | strain along the normal (%) | space group | gap (eV) |
| --- | --- | --- | --- | --- | --- | --- | --- |
| -2.0 | 6.58 | 6.51 | 5.97 | -4.223 | 1.78 | P1 | 2.776 |
| 0.0 | 0.00 | 0.00 | 0.00 | 0.000 | 0.00 | P1 | 2.800 |
| 2.0 | 5.26 | 5.33 | 5.97 | 3.107 | -1.63 | P1 | 2.846 |

The elastic tensor gives this plane a biaxial modulus M of 185.9 GPa, an energy of M e² per volume, and a strain along the normal of -0.85 e. The strain energies depart from that as the response stops being linear.

A strain can split a band edge or change which band it is, so the gap's slope is given for each side, from the unstrained point and the nearest other. For each 1% by which the misfit rises it is +12 meV when squeezed and +23 meV when stretched.

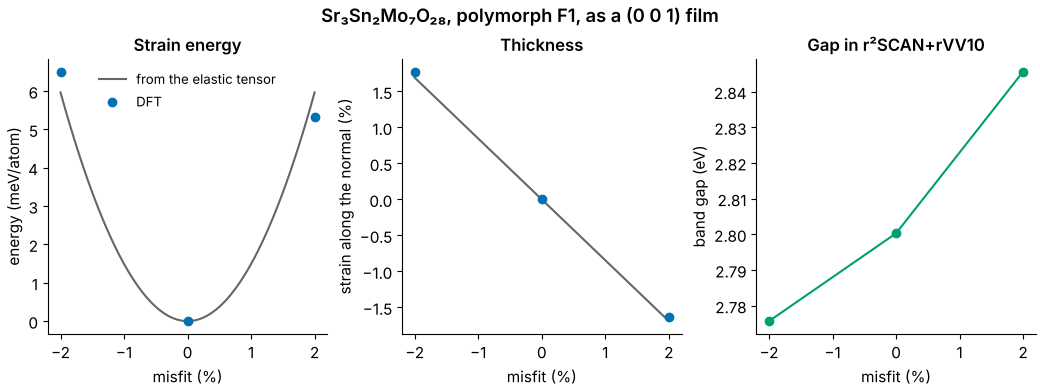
The strain energy of polymorph F1 when its (0 0 1) plane is stretched or squeezed equally in all directions (left), and its strain along the normal (middle) and its gap in DFT (right). The grey lines are what the elastic tensor predicts.

### How far to trust it

The error bars are those of the fits, and leave out the functional's error and the effect of temperature. These runs follow this polymorph alone, in its own cell and symmetry, so they would miss most transitions. These gaps are those of r²SCAN+rVV10, which are usually too small, so their changes mean more than their sizes.
